# X-ray absorption at the K edges: Sc5Sb2H21, polymorph S11

The nominal charges in Sc5Sb2H21 are Sc +3, Sb +3 and H -1.

At a K edge an X-ray lifts a 1s electron into the empty states that have p character at the same atom. The edge's place follows the atom's charge, and its shape the neighbours' arrangement, so it is a fingerprint of the site that needs no long-range order. An electron-loss spectrum at small angles has the same shape.

The hole pulls those states down, so it is put in. For each absorbing site a supercell is converged in r²SCAN at a cutoff of 450 eV, with the atoms held and one electron taken from that atom's 1s shell. With that density held, many more bands are found on a mesh at least as fine, and VASP sums the dipole transitions into the imaginary permittivity ε₂. It prints that multiplied by the factor CH_AMPLIFICATION, and the cross-section is σ = ωε₂V/c, with V the supercell's volume.

A transition's energy is the cost of making the hole, plus the empty level's own energy, which in a metal is counted from the Fermi level. That holds a constant of the absorber's PAW file, so only differences between crystals have meaning. The absorbing atom can have a fuller PAW file than the others, with its hole or without, so one supercell's energy and count of electrons can differ from one absorbing element to the next. The holes are made on sites that are picked to differ in the ground state's core levels and in neighbours, and each stands for the sites that are most like it in both. Quadrupole transitions, spin–orbit coupling, vibrations, multiplets and the hole's lifetime are left out.

Polymorph S11 has the space group P1 and 56 atoms in its cell. Taken as metals: Sc5Sb2H21, Sb.

For reference, ScH3, H2 and Sb are relaxed in the same way and put through the same calculation. They made up the lowest mixture of competing phases at 0 K in the learned potential of the structure search. DFT may favour another mixture, so a sample that split could hold other phases, with other spectra.

## Sc5Sb2H21, polymorph S11

Within 0.02 Å its space group is P1, and its cell of 56 atoms has these vectors in Å, which fix x, y and z: a₁ = (5.9518, -0.0001, -0.0212); a₂ = (-0.0019, 6.5513, 0.0034); a₃ = (-0.6399, -1.6883, 16.7833). Each atom's number in VASP's tables for this cell (a supercell has its own), its site and its fractional coordinates are:

```
  1 H1    0.37073 0.56805 0.64872
  2 H2    0.80895 0.05648 0.60754
  3 H3    0.80940 0.55326 0.60709
  4 H4    0.94902 0.29951 0.74209
  5 H5    0.61999 0.02284 0.48403
  6 H6    0.08292 0.85708 0.77471
  7 H7    0.99504 0.95641 0.22529
  8 H8    0.64926 0.46198 0.24754
  9 H9    0.00113 0.36699 0.77613
 10 H10   0.37410 0.42246 0.07412
 11 H11   0.79631 0.25801 0.42608
 12 H12   0.96073 0.52348 0.48481
 13 H13   0.58327 0.07143 0.86612
 14 H14   0.18996 0.84013 0.79758
 15 H15   0.46651 0.79093 0.55576
 16 H16   0.81549 0.22859 0.31167
 17 H17   0.48727 0.69607 0.18496
 18 H18   0.64930 0.96215 0.24743
 19 H19   0.50812 0.56362 0.82447
 20 H20   0.48732 0.19587 0.18436
 21 H21   0.24337 0.55576 0.64874
 22 H22   0.37767 0.06431 0.64887
 23 H23   0.13376 0.79134 0.55476
 24 H24   0.13407 0.29094 0.55452
 25 H25   0.64218 0.84360 0.74184
 26 H26   0.79559 0.75832 0.42662
 27 H27   0.16351 0.63882 0.95988
 28 H28   0.14168 0.68836 0.15570
 29 H29   0.17096 0.14844 0.95816
 30 H30   0.68734 0.75558 0.71589
 31 H31   0.37409 0.92020 0.07385
 32 H32   0.61990 0.52313 0.48391
 33 H33   0.46692 0.29134 0.55496
 34 H34   0.52528 0.53496 0.86590
 35 H35   0.04438 0.63832 0.94422
 36 H36   0.96084 0.02311 0.48490
 37 H37   0.81568 0.72889 0.31193
 38 H38   0.99502 0.45617 0.22544
 39 H39   0.14163 0.18842 0.15550
 40 H40   0.57170 0.14169 0.83406
 41 H41   0.05256 0.13793 0.94192
 42 H42   0.25013 0.06957 0.64970
 43 Sc1   0.81796 0.19915 0.19790
 44 Sc2   0.32005 0.95041 0.20230
 45 Sc3   0.79934 0.28673 0.53723
 46 Sc4   0.74157 0.99353 0.36995
 47 Sc5   0.29317 0.53068 0.51440
 48 Sc6   0.81804 0.69926 0.19824
 49 Sc7   0.32014 0.45041 0.20235
 50 Sc8   0.79913 0.78716 0.53806
 51 Sc9   0.74218 0.49375 0.36994
 52 Sc10  0.29354 0.03076 0.51443
 53 Sb1   0.66016 0.90862 0.05019
 54 Sb2   0.30063 0.24117 0.35938
 55 Sb3   0.66036 0.41212 0.05054
 56 Sb4   0.30055 0.74033 0.35942
```

| Site | Atoms in the cell | Neighbours (within 1.2 times either atom's nearest, as they are or scaled by covalent radii, with no atom but hydrogen between; a cation among anions lists only those) |
| --- | --- | --- |
| H1 | 1 | 1 H at 0.76 Å; 1 Sc at 2.28 Å; 2 H at 2.33–2.37 Å |
| H2 | 1 | 2 Sc at 2.01–2.02 Å; 2 H at 2.28–2.32 Å |
| H3 | 1 | 2 Sc at 2.01–2.01 Å; 3 H at 2.28–2.31 Å |
| H4 | 1 | 1 H at 0.75 Å |
| H5 | 1 | 6 H at 2.03–2.32 Å; 4 Sc at 2.03–2.13 Å; 2 Sb at 3.22 Å |
| H6 | 1 | 1 H at 0.75 Å |
| H7 | 1 | 3 Sc at 1.99 Å; 3 H at 2.11–2.21 Å; 2 Sb at 3.28 Å |
| H8 | 1 | 4 Sc at 2.07–2.11 Å; 5 H at 2.11–2.18 Å; 2 Sb at 3.29 Å |
| H9 | 1 | 1 H at 0.75 Å |
| H10 | 1 | 1 Sb at 1.77 Å; 1 Sc at 2.19 Å |
| H11 | 1 | 3 Sc at 1.87–1.91 Å; 5 H at 1.93–2.20 Å; 2 Sb at 3.11–3.25 Å |
| H12 | 1 | 4 Sc at 2.02–2.28 Å; 6 H at 2.03–2.28 Å; 2 Sb at 3.40 Å |
| H13 | 1 | 1 H at 0.75 Å |
| H14 | 1 | 1 H at 0.75 Å |
| H15 | 1 | 5 H at 1.98–2.34 Å; 3 Sc at 2.01–2.04 Å; 1 Sb at 3.40 Å |
| H16 | 1 | 3 Sc at 1.91–1.97 Å; 3 H at 1.93–2.18 Å; 2 Sb at 2.96–3.20 Å |
| H17 | 1 | 3 Sc at 1.94–1.97 Å; 3 H at 2.09–2.15 Å; 1 Sb at 3.18 Å |
| H18 | 1 | 4 Sc at 2.07–2.11 Å; 5 H at 2.11–2.18 Å; 2 Sb at 3.30 Å |
| H19 | 1 | 1 H at 0.74 Å |
| H20 | 1 | 3 Sc at 1.95–1.97 Å; 3 H at 2.09–2.16 Å; 1 Sb at 3.19 Å |
| H21 | 1 | 1 H at 0.76 Å; 1 Sc at 2.29 Å; 1 H at 2.31 Å |
| H22 | 1 | 1 H at 0.76 Å; 1 Sc at 2.29 Å; 2 H at 2.34–2.35 Å |
| H23 | 1 | 3 H at 1.98–2.24 Å; 3 Sc at 2.00–2.03 Å; 1 Sb at 3.47 Å |
| H24 | 1 | 5 H at 1.98–2.35 Å; 3 Sc at 2.00–2.02 Å; 1 Sb at 3.46 Å |
| H25 | 1 | 1 H at 0.75 Å |
| H26 | 1 | 3 Sc at 1.87–1.91 Å; 5 H at 1.94–2.19 Å; 2 Sb at 3.11–3.25 Å |
| H27 | 1 | 1 H at 0.75 Å |
| H28 | 1 | 3 Sc at 2.08 Å; 3 H at 2.09–2.21 Å; 1 Sb at 3.51 Å |
| H29 | 1 | 1 H at 0.75 Å |
| H30 | 1 | 1 H at 0.75 Å; 1 H at 2.30 Å |
| H31 | 1 | 1 Sb at 1.76 Å; 1 Sc at 2.19 Å |
| H32 | 1 | 6 H at 2.03–2.31 Å; 4 Sc at 2.03–2.14 Å; 2 Sb at 3.21 Å |
| H33 | 1 | 5 H at 1.98–2.37 Å; 3 Sc at 2.01–2.04 Å; 1 Sb at 3.39 Å |
| H34 | 1 | 1 H at 0.74 Å |
| H35 | 1 | 1 H at 0.75 Å |
| H36 | 1 | 4 Sc at 2.02–2.29 Å; 6 H at 2.03–2.28 Å; 2 Sb at 3.40 Å |
| H37 | 1 | 3 Sc at 1.91–1.96 Å; 3 H at 1.94–2.18 Å; 2 Sb at 2.96–3.20 Å |
| H38 | 1 | 3 Sc at 1.99 Å; 3 H at 2.11–2.22 Å; 2 Sb at 3.27 Å |
| H39 | 1 | 3 Sc at 2.08–2.09 Å; 3 H at 2.09–2.22 Å; 1 Sb at 3.51 Å |
| H40 | 1 | 1 H at 0.75 Å |
| H41 | 1 | 1 H at 0.75 Å |
| H42 | 1 | 1 H at 0.76 Å; 1 Sc at 2.30 Å; 1 H at 2.35 Å |
| Sc1 | 1 | 7 H at 1.91–2.11 Å |
| Sc2 | 1 | 7 H at 1.94–2.19 Å |
| Sc3 | 1 | 9 H at 1.87–2.13 Å |
| Sc4 | 1 | 7 H at 1.91–2.29 Å |
| Sc5 | 1 | 8 H at 2.02–2.29 Å |
| Sc6 | 1 | 7 H at 1.91–2.11 Å |
| Sc7 | 1 | 7 H at 1.95–2.19 Å |
| Sc8 | 1 | 9 H at 1.87–2.14 Å |
| Sc9 | 1 | 7 H at 1.91–2.28 Å |
| Sc10 | 1 | 8 H at 2.02–2.30 Å |
| Sb1 | 1 | 1 H at 1.76 Å |
| Sb2 | 1 | 16 H at 2.96–3.51 Å |
| Sb3 | 1 | 1 H at 1.77 Å |
| Sb4 | 1 | 16 H at 2.96–3.51 Å |

Its holes are made in a supercell of 112 atoms, in which a hole's images lie at least 8.8 Å away. It has no gap, so the electron stays in the cell, at the Fermi level.

A hole in Sc3's 1s shell, on a 4×4×2 mesh. The settings with the hole are below, and then the last cycles without it and with it.

```
ENCUT = 450
LREAL = Auto
NBANDS = 223
ISMEAR = 0
SIGMA = 0.1
METAGGA = R2SCAN
ICORELEVEL = 2
CLNT = 2
CLN = 1
CLL = 0
CLZ = 1
NELECT = 345.0

       N       E                     dE             d eps       ncg     rms          rms(c)
DAV:   8    -0.765681210223E+03    0.49768E-03   -0.10248E-03  9810   0.105E-01    0.354E-02
DAV:   9    -0.765681193617E+03    0.16606E-04   -0.79614E-04 10305   0.789E-02
   1 F= -.76568119E+03 E0= -.76565401E+03  d E =-.543674E-01
the core state eigenenergies are
  85-  1s  -4433.1627  2s   -480.8787  2p   -395.2727

       N       E                     dE             d eps       ncg     rms          rms(c)
DAV:  14    -0.837790466136E+03    0.44355E-04   -0.34409E-03 10980   0.137E-01    0.568E-02
DAV:  15    -0.837790457773E+03    0.83626E-05   -0.47101E-04  9675   0.639E-02
   1 F= -.83779046E+03 E0= -.83775889E+03  d E =-.631312E-01
```

The transitions use 960 bands on a 5×5×3 mesh, and are amplified 800000 times. These are VASP's rows round the strongest, with the energy in eV on its own scale and ε₂ along xx, yy and zz, cut of the off-diagonal columns, which aren't used:

```
   4405.012740500509      0.226656556731      0.266607182067      0.112676763238
   4405.038209316048      0.231459639924      0.264987538015      0.107590541090
   4405.063678131587      0.223336433645      0.262064503335      0.105920288304
   4405.089146947125      0.213667195551      0.272747570488      0.107493245224
   4405.114615762664      0.213185141676      0.317523907747      0.106025567920
   4405.140084578204      0.225759075559      0.375522385110      0.100310414293
   4405.165553393742      0.239464278722      0.378373934393      0.095459273961
   4405.191022209281      0.234876945949      0.304680678379      0.094191215969
   4405.216491024820      0.212232499484      0.217461274625      0.095248365302
   4405.241959840359      0.191643275672      0.170187264174      0.095809658488
   4405.267428655898      0.184095082838      0.159594191577      0.098808042771
   4405.292897471437      0.187812005189      0.169564519878      0.112850582027
   4405.318366286976      0.198320609021      0.191035712735      0.135008263262
```

In the strongest row the mean of xx, yy and zz is 0.238, so before any further broadening σ = 4405.2 eV × (0.238/800000) × 1309 Å³/(ħc = 1973.3 eV Å) = 0.0868 Mb, as 1 Å² is 100 Mb. The table's scale differs from the bands' by a constant, and on theirs that row is at 11.51 eV.

With the PAW file's arbitrary constant, the hole changes the energy by (-837.759) − (-765.654) = -72.105 eV, and the lowest empty level is at 2.174 eV, with the Fermi level at 2.189. So on the scale with that constant, which isn't the photon's energy, the transitions begin at -72.120 eV. This site stands for Sc3, Sc8.

A hole in Sc9's 1s shell, on a 4×4×2 mesh. The settings with the hole are below, and then the last cycles without it and with it.

```
ENCUT = 450
LREAL = Auto
NBANDS = 223
ISMEAR = 0
SIGMA = 0.1
METAGGA = R2SCAN
ICORELEVEL = 2
CLNT = 2
CLN = 1
CLL = 0
CLZ = 1
NELECT = 345.0

       N       E                     dE             d eps       ncg     rms          rms(c)
DAV:   8    -0.765682587211E+03    0.51447E-03   -0.10783E-03  9600   0.109E-01    0.351E-02
DAV:   9    -0.765682562422E+03    0.24789E-04   -0.86137E-04 10560   0.847E-02
   1 F= -.76568256E+03 E0= -.76565538E+03  d E =-.543725E-01
the core state eigenenergies are
  85-  1s  -4433.4122  2s   -481.0438  2p   -395.4451

       N       E                     dE             d eps       ncg     rms          rms(c)
DAV:  16    -0.837654614487E+03   -0.95690E-04   -0.11731E-03  9960   0.870E-02    0.600E-02
DAV:  17    -0.837654634168E+03   -0.19681E-04   -0.42815E-04  8400   0.457E-02
   1 F= -.83765463E+03 E0= -.83761978E+03  d E =-.697177E-01
```

The transitions use 960 bands on a 5×5×3 mesh, and are amplified 800000 times. These are VASP's rows round the strongest, with the energy in eV on its own scale and ε₂ along xx, yy and zz, cut of the off-diagonal columns, which aren't used:

```
   4407.345656986828      0.148911185213      0.214445817136      0.216214528658
   4407.371126659927      0.133738744060      0.234728046159      0.212999785370
   4407.396596333025      0.112212435955      0.279786014274      0.202352382724
   4407.422066006124      0.096119788419      0.342872724323      0.195027656111
   4407.447535679223      0.089574225022      0.392248808700      0.199769098278
   4407.473005352321      0.095646509127      0.396916426747      0.223250626068
   4407.498475025420      0.114828464965      0.365191527561      0.256576969336
   4407.523944698519      0.135436627260      0.326782420768      0.268898750127
   4407.549414371617      0.140415356537      0.287935881591      0.244908154203
   4407.574884044716      0.126144803645      0.245328164791      0.203849485007
   4407.600353717814      0.106179842290      0.211669830660      0.173264233742
   4407.625823390913      0.095281680991      0.196263027984      0.164266808789
   4407.651293064012      0.098450891966      0.194979300652      0.172856721183
```

In the strongest row the mean of xx, yy and zz is 0.246, so before any further broadening σ = 4407.5 eV × (0.246/800000) × 1309 Å³/(ħc = 1973.3 eV Å) = 0.0897 Mb, as 1 Å² is 100 Mb. The table's scale differs from the bands' by a constant, and on theirs that row is at 13.84 eV.

With the PAW file's arbitrary constant, the hole changes the energy by (-837.620) − (-765.655) = -71.964 eV, and the lowest empty level is at 2.212 eV, with the Fermi level at 2.203. So on the scale with that constant, which isn't the photon's energy, the transitions begin at -71.955 eV. This site stands for Sc1, Sc2, Sc4, Sc5, Sc6, Sc7, Sc9, Sc10.

A hole in Sb1's 1s shell, on a 4×4×2 mesh. The settings with the hole are below, and then the last cycles without it and with it.

```
ENCUT = 450
LREAL = Auto
NBANDS = 228
ISMEAR = 0
SIGMA = 0.1
NELECT = 355.0
METAGGA = R2SCAN
ICORELEVEL = 2
CLNT = 3
CLN = 1
CLL = 0
CLZ = 1

       N       E                     dE             d eps       ncg     rms          rms(c)
DAV:   8    -0.763254542495E+03    0.38287E-03   -0.96714E-04 12780   0.183E-01    0.429E-02
DAV:   9    -0.763254488114E+03    0.54380E-04   -0.57684E-04 10680   0.165E-01
   1 F= -.76325449E+03 E0= -.76322729E+03  d E =-.543908E-01
the core state eigenenergies are
 105-  1s -30413.0402  2s  -4648.5058  2p  -4178.8253  3s   -917.4061  3p   -763.0957
       3d   -527.7501  4s   -150.3975  4p   -102.6388

       N       E                     dE             d eps       ncg     rms          rms(c)
DAV:  14    -0.527422659862E+03   -0.18649E-03   -0.21089E-03 11670   0.109E-01    0.541E-02
DAV:  15    -0.527422680950E+03   -0.21089E-04   -0.15051E-04  7560   0.654E-02
   1 F= -.52742268E+03 E0= -.52739149E+03  d E =-.623723E-01
```

The transitions use 960 bands on a 5×5×3 mesh, and are amplified 4e+07 times. These are VASP's rows round the strongest, with the energy in eV on its own scale and ε₂ along xx, yy and zz, cut of the off-diagonal columns, which aren't used:

```
  30300.731501164322      0.689262356103      0.130716791516      0.027788544070
  30300.756455056897      0.701512394681      0.193443544132      0.028443511863
  30300.781408949475      0.683123917266      0.227270713163      0.030060821247
  30300.806362842050      0.870631718775      0.262749106441      0.038766988719
  30300.831316734628      1.356460090890      0.374461150851      0.053980896122
  30300.856270627202      1.800435430252      0.572883043183      0.065750171322
  30300.881224519781      1.907044360010      0.728025322980      0.068603993362
  30300.906178412355      1.812177984113      0.754111059134      0.067154885542
  30300.931132304933      1.627159544227      0.816927392016      0.062168026347
  30300.956086197508      1.306684299857      1.015381506222      0.050451788163
  30300.981040090086      0.932560303848      1.069765788098      0.039174098762
  30301.005993982661      0.616984867276      0.779251057759      0.040453320358
  30301.030947875239      0.410803280666      0.402537314268      0.059173403573
```

In the strongest row the mean of xx, yy and zz is 0.901, so before any further broadening σ = 30300.9 eV × (0.901/4e+07) × 1309 Å³/(ħc = 1973.3 eV Å) = 0.0453 Mb, as 1 Å² is 100 Mb. The table's scale differs from the bands' by a constant, and on theirs that row is at 2.45 eV.

With the PAW file's arbitrary constant, the hole changes the energy by (-527.391) − (-763.227) = 235.836 eV, and the lowest empty level is at 2.271 eV, with the Fermi level at 2.181. So on the scale with that constant, which isn't the photon's energy, the transitions begin at 235.925 eV. This site stands for Sb1, Sb3.

A hole in Sb4's 1s shell, on a 4×4×2 mesh. The settings with the hole are below, and then the last cycles without it and with it.

```
ENCUT = 450
LREAL = Auto
NBANDS = 228
ISMEAR = 0
SIGMA = 0.1
NELECT = 355.0
METAGGA = R2SCAN
ICORELEVEL = 2
CLNT = 3
CLN = 1
CLL = 0
CLZ = 1

       N       E                     dE             d eps       ncg     rms          rms(c)
DAV:   8    -0.763240181414E+03    0.39259E-03   -0.11153E-03 12795   0.159E-01    0.441E-02
DAV:   9    -0.763240134271E+03    0.47143E-04   -0.61699E-04 10785   0.113E-01
   1 F= -.76324013E+03 E0= -.76321295E+03  d E =-.543661E-01
the core state eigenenergies are
 105-  1s -30412.9558  2s  -4648.4393  2p  -4178.7572  3s   -917.3452  3p   -763.0349
       3d   -527.6899  4s   -150.3354  4p   -102.5749

       N       E                     dE             d eps       ncg     rms          rms(c)
DAV:  15    -0.527676053382E+03   -0.15605E-03   -0.37753E-04  9870   0.846E-02    0.458E-02
DAV:  16    -0.527676106451E+03   -0.53069E-04   -0.22915E-04  9420   0.494E-02
   1 F= -.52767611E+03 E0= -.52764728E+03  d E =-.576591E-01
```

The transitions use 960 bands on a 5×5×3 mesh, and are amplified 4e+07 times. These are VASP's rows round the strongest, with the energy in eV on its own scale and ε₂ along xx, yy and zz, cut of the off-diagonal columns, which aren't used:

```
  30303.424001015832      0.261931082016      0.371424881042      0.415330341532
  30303.448955708442      0.337760742142      0.418580598470      0.478874006041
  30303.473910401048      0.459623539395      0.424078843083      0.479967722738
  30303.498865093658      0.611991589329      0.374845351922      0.382356076287
  30303.523819786264      0.798939586527      0.313812932072      0.288546606001
  30303.548774478873      0.985596398671      0.282336256597      0.307143674921
  30303.573729171479      1.083732055427      0.285368102602      0.392913442017
  30303.598683864089      1.025699683382      0.287500281015      0.421001528494
  30303.623638556695      0.857451099683      0.250512292842      0.378540213697
  30303.648593249305      0.703940606655      0.186141384062      0.349454729608
  30303.673547941911      0.598157762820      0.140340357713      0.346233601281
  30303.698502634521      0.499015246196      0.152017160409      0.316791089215
  30303.723457327127      0.424867389836      0.239771381212      0.259870000507
```

In the strongest row the mean of xx, yy and zz is 0.587, so before any further broadening σ = 30303.6 eV × (0.587/4e+07) × 1309 Å³/(ħc = 1973.3 eV Å) = 0.0295 Mb, as 1 Å² is 100 Mb. The table's scale differs from the bands' by a constant, and on theirs that row is at 5.15 eV.

With the PAW file's arbitrary constant, the hole changes the energy by (-527.647) − (-763.213) = 235.566 eV, and the lowest empty level is at 2.218 eV, with the Fermi level at 2.207. So on the scale with that constant, which isn't the photon's energy, the transitions begin at 235.577 eV. This site stands for Sb2, Sb4.

## ScH3, a competing phase

Within 0.02 Å its space group is P63, and its cell of 24 atoms has these vectors in Å, which fix x, y and z: a₁ = (5.7928, 0.0000, 0.0000); a₂ = (-2.8964, 5.0167, 0.0000); a₃ = (0.0000, 0.0000, 6.0775). Each atom's number in VASP's tables for this cell (a supercell has its own), its site and its fractional coordinates are:

```
  1 H1    0.65657 0.61967 0.91480
  2 H1    0.96310 0.34343 0.91480
  3 H1    0.38033 0.03690 0.91480
  4 H1    0.61967 0.96310 0.41480
  5 H1    0.34343 0.38033 0.41480
  6 H1    0.03690 0.65657 0.41480
  7 H2    0.00969 0.70190 0.09024
  8 H2    0.69221 0.99031 0.09024
  9 H2    0.29810 0.30779 0.09024
 10 H2    0.99031 0.29810 0.59024
 11 H2    0.30779 0.00969 0.59024
 12 H2    0.70190 0.69221 0.59024
 13 H3    0.33333 0.66667 0.74276
 14 H4    0.33333 0.66667 0.18776
 15 H5    0.00000 0.00000 0.81329
 16 H5    0.00000 0.00000 0.31329
 17 H3    0.66667 0.33333 0.24276
 18 H4    0.66667 0.33333 0.68776
 19 Sc1   0.99190 0.66405 0.75186
 20 Sc1   0.67215 0.00810 0.75186
 21 Sc1   0.33595 0.32785 0.75186
 22 Sc1   0.00810 0.33595 0.25186
 23 Sc1   0.32785 0.99190 0.25186
 24 Sc1   0.66405 0.67215 0.25186
```

| Site | Atoms in the cell | Neighbours (within 1.2 times either atom's nearest, as they are or scaled by covalent radii, with no atom but hydrogen between; a cation among anions lists only those) |
| --- | --- | --- |
| H1 | 6 | 7 H at 2.01–2.31 Å; 4 Sc at 2.04–2.42 Å |
| H2 | 6 | 7 H at 2.01–2.31 Å; 4 Sc at 2.02–2.33 Å |
| H3 | 2 | 3 Sc at 1.97 Å; 6 H at 2.26–2.28 Å |
| H4 | 2 | 3 Sc at 1.94 Å; 6 H at 2.07–2.18 Å |
| H5 | 2 | 3 Sc at 1.96 Å; 6 H at 2.19–2.22 Å |
| Sc1 | 6 | 11 H at 1.94–2.42 Å |

Its holes are made in a supercell of 72 atoms, in which a hole's images lie at least 8.4 Å away. The electron leaves the cell, whose charge a uniform background cancels.

With this electronic permittivity, from r²SCAN for independent particles, the images' energy is 0.244 eV.

```
  frequency dependent      REAL DIELECTRIC FUNCTION (independent particle, no local field effects) density-density
     E(ev)        X           Y           Z
  ------------------------------------------------
    0.000000   10.716397   10.716397    9.934695
```

Only the diagonal is shown and used.

A hole in Sc1's 1s shell, on a 3×3×3 mesh. The settings with the hole are below, and then the last cycles without it and with it.

```
ENCUT = 450
LREAL = Auto
NBANDS = 137
ISMEAR = 0
SIGMA = 0.03
METAGGA = R2SCAN
ICORELEVEL = 2
CLNT = 2
CLN = 1
CLL = 0
CLZ = 1
NELECT = 252.0

       N       E                     dE             d eps       ncg     rms          rms(c)
DAV:   5    -0.437033307618E+03   -0.13100E-03   -0.10105E-02  6014   0.514E-01    0.727E-02
DAV:   6    -0.437033278686E+03    0.28931E-04   -0.59397E-04  4092   0.177E-01
   1 F= -.43703328E+03 E0= -.43703328E+03  d E =-.396907E-46
the core state eigenenergies are
  55-  1s  -4431.1025  2s   -478.7981  2p   -393.1946

       N       E                     dE             d eps       ncg     rms          rms(c)
DAV:  10    -0.512978601323E+03   -0.26630E-03   -0.31432E-03  4731   0.245E-01    0.582E-02
DAV:  11    -0.512978668237E+03   -0.66914E-04   -0.48237E-04  3736   0.127E-01
   1 F= -.51297867E+03 E0= -.51297867E+03  d E =-.322560E-14
```

The transitions use 432 bands on a 3×3×3 mesh, and are amplified 800000 times. These are VASP's rows round the strongest, with the energy in eV on its own scale and ε₂ along xx, yy and zz, cut of the off-diagonal columns, which aren't used:

```
   4409.229040798131      0.401380468809      0.487258426358      0.592496467055
   4409.254340427143      0.401697758339      0.517547466759      0.556459167565
   4409.279640056155      0.357729751711      0.513510694396      0.521749010071
   4409.304939685167      0.341635010971      0.595173549396      0.566546089884
   4409.330239314178      0.505674545945      0.889984742328      0.829662907946
   4409.355538943190      0.845559092893      1.225501043554      1.301388721441
   4409.380838572202      1.046992764397      1.253252422114      1.565471224314
   4409.406138201214      0.890309108272      0.939398114376      1.299432054498
   4409.431437830225      0.611522436081      0.618003792783      0.849212142182
   4409.456737459237      0.500308069235      0.504803417001      0.698323703283
   4409.482037088249      0.495739751665      0.508447980660      0.852065312410
   4409.507336717261      0.448557818615      0.541714307378      1.082706393759
   4409.532636346273      0.398620639869      0.617828347786      1.244152122439
```

In the strongest row the mean of xx, yy and zz is 1.29, so before any further broadening σ = 4409.4 eV × (1.29/800000) × 530 Å³/(ħc = 1973.3 eV Å) = 0.191 Mb, as 1 Å² is 100 Mb. The table's scale differs from the bands' by a constant, and on theirs that row is at 15.72 eV.

With the PAW file's arbitrary constant, the hole changes the energy by (-512.979) − (-437.033) = -75.945 eV, and the lowest empty level is at 4.051 eV. So on the scale with that constant, which isn't the photon's energy, the transitions begin at -71.894 eV. This site stands for Sc1.

## H2, a competing phase

It has no runs with a core hole.

## Sb, a competing phase

Within 0.02 Å its space group is R-3m, and its cell of 2 atoms has these vectors in Å, which fix x, y and z: a₁ = (-4.3371, 0.0000, 0.0000); a₂ = (2.1686, -3.7561, 0.0000); a₃ = (2.1686, 1.2520, 3.8132). Each atom's number in VASP's tables for this cell (a supercell has its own), its site and its fractional coordinates are:

```
  1 Sb1   0.46422 0.73211 0.19633
  2 Sb1   0.53578 0.26789 0.80367
```

| Site | Atoms in the cell | Neighbours (within 1.2 times either atom's nearest, as they are or scaled by covalent radii, with no atom but hydrogen between; a cation among anions lists only those) |
| --- | --- | --- |
| Sb1 | 2 | 3 Sb at 2.92 Å; 3 Sb at 3.41 Å |

Its holes are made in a supercell of 28 atoms, in which a hole's images lie at least 10.1 Å away. It has no gap, so the electron stays in the cell, at the Fermi level.

A hole in Sb1's 1s shell, on a 4×4×4 mesh. The settings with the hole are below, and then the last cycles without it and with it.

```
ENCUT = 450
LREAL = Auto
NBANDS = 88
ISMEAR = 0
SIGMA = 0.1
NELECT = 151.0
METAGGA = R2SCAN
ICORELEVEL = 2
CLNT = 1
CLN = 1
CLL = 0
CLZ = 1

       N       E                     dE             d eps       ncg     rms          rms(c)
DAV:   5    -0.719456602997E+03   -0.78827E-04   -0.41816E-04  3270   0.674E-02    0.241E-02
DAV:   6    -0.719456595367E+03    0.76299E-05   -0.35479E-05  1845   0.258E-02
   1 F= -.71945660E+03 E0= -.71944451E+03  d E =-.241776E-01
the core state eigenenergies are
   1-  1s -30408.7851  2s  -4644.2434  2p  -4174.5635  3s   -913.1436  3p   -758.8332
       3d   -523.4870  4s   -146.1398  4p    -98.3821

       N       E                     dE             d eps       ncg     rms          rms(c)
DAV:  12    -0.483274427974E+03    0.31858E-04   -0.44409E-04  3300   0.125E-01    0.286E-02
DAV:  13    -0.483274416983E+03    0.10991E-04   -0.66013E-05  2520   0.922E-02
   1 F= -.48327442E+03 E0= -.48325536E+03  d E =-.381142E-01
```

The transitions use 600 bands on a 4×4×4 mesh, and are amplified 4e+07 times. These are VASP's rows round the strongest, with the energy in eV on its own scale and ε₂ along xx, yy and zz, cut of the off-diagonal columns, which aren't used:

```
  30305.825281740214      0.682927269436      0.682927269434      0.403889154354
  30305.850101480573      0.710702078769      0.710702078766      0.399435695003
  30305.874921220937      0.901878463774      0.901878463771      0.422636646555
  30305.899740961297      1.266828960609      1.266828960604      0.535048374574
  30305.924560701660      1.635026582089      1.635026582083      0.751753415059
  30305.949380442020      1.790171169512      1.790171169505      1.014331270010
  30305.974200182383      1.696421616536      1.696421616530      1.235390468531
  30305.999019922743      1.467185116643      1.467185116637      1.337931212598
  30306.023839663107      1.263064168151      1.263064168146      1.323819185815
  30306.048659403470      1.146308934342      1.146308934337      1.192956089211
  30306.073479143830      1.032632922748      1.032632922744      0.939125118700
  30306.098298884193      0.879531817583      0.879531817580      0.683924675948
  30306.123118624553      0.754065845012      0.754065845009      0.579001274247
```

In the strongest row the mean of xx, yy and zz is 1.54, so before any further broadening σ = 30306.0 eV × (1.54/4e+07) × 870 Å³/(ħc = 1973.3 eV Å) = 0.0515 Mb, as 1 Å² is 100 Mb. The table's scale differs from the bands' by a constant, and on theirs that row is at 7.55 eV.

With the PAW file's arbitrary constant, the hole changes the energy by (-483.255) − (-719.445) = 236.189 eV, and the lowest empty level is at 6.999 eV, with the Fermi level at 6.992. So on the scale with that constant, which isn't the photon's energy, the transitions begin at 236.196 eV. This site stands for Sb1.

## The spectra

Each is the mean over directions and sites, broadened by a Gaussian of 0.7 eV and a Lorentzian of 0.4 eV. Energies are counted from where the reference's curve first reaches half its greatest height. Two crystals' maxima need not be the same features. So the reference's whole curve is moved, in steps of 0.01 eV up to 4 either way, and scaled, until it fits the other best by least squares, leaving out the last 4 eV. The misfit is the root mean square of what is left, as a share of the curve's own, and the shift is given only where that is under 15%. Transitions are kept up to 20 eV above the lowest empty level, or until bands run out, so an edge with weak low states ends soon after its main peak. A charged cell's images would raise a tightly bound final state by their energy and lower a free one by as much, so they aren't corrected for. The error bar is the largest of the difference between two crystals' image energies, the fit's own uncertainty, taken as half the range of shifts whose misfit is within a tenth of the best, and the spectra's step of 0.05 eV. In S11 these sites' edges stand in for their element's other sites: Sc3 and Sc9 (of 10 sites); Sb1 and Sb4 (of 4 sites).

### Sc

The curves' zero, the half height of ScH3's, lies at -64.17 eV on the scale with the file's constant. The cross-sections are in Mb per atom.

| Energy (eV) | Sc5Sb2H21 (S11) | ScH3 |
| --- | --- | --- |
| -10.95 | 0.0000987 | 0 |
| -10.70 | 0.000119 | 0 |
| -10.45 | 0.000142 | 0 |
| -10.20 | 0.00017 | 0 |
| -9.95 | 0.000205 | 0.0001 |
| -9.70 | 0.000251 | 0.000127 |
| -9.45 | 0.000311 | 0.000158 |
| -9.20 | 0.000392 | 0.000201 |
| -8.95 | 0.000506 | 0.00026 |
| -8.70 | 0.000686 | 0.000337 |
| -8.45 | 0.00102 | 0.000448 |
| -8.20 | 0.00171 | 0.000639 |
| -7.95 | 0.00298 | 0.000972 |
| -7.70 | 0.00475 | 0.00142 |
| -7.45 | 0.00652 | 0.00184 |
| -7.20 | 0.00786 | 0.00221 |
| -6.95 | 0.00886 | 0.00276 |
| -6.70 | 0.00985 | 0.00369 |
| -6.45 | 0.011 | 0.00505 |
| -6.20 | 0.0122 | 0.00675 |
| -5.95 | 0.013 | 0.00869 |
| -5.70 | 0.0137 | 0.0105 |
| -5.45 | 0.0145 | 0.0115 |
| -5.20 | 0.0151 | 0.0116 |
| -4.95 | 0.0155 | 0.0115 |
| -4.70 | 0.0161 | 0.0121 |
| -4.45 | 0.0172 | 0.0141 |
| -4.20 | 0.019 | 0.017 |
| -3.95 | 0.0214 | 0.0199 |
| -3.70 | 0.0239 | 0.0222 |
| -3.45 | 0.0256 | 0.024 |
| -3.20 | 0.0262 | 0.0258 |
| -2.95 | 0.0259 | 0.0271 |
| -2.70 | 0.0248 | 0.0275 |
| -2.45 | 0.0237 | 0.0268 |
| -2.20 | 0.0235 | 0.0251 |
| -1.95 | 0.0254 | 0.0228 |
| -1.70 | 0.0295 | 0.0202 |
| -1.45 | 0.0339 | 0.0175 |
| -1.20 | 0.0373 | 0.0159 |
| -0.95 | 0.0402 | 0.017 |
| -0.70 | 0.0438 | 0.0205 |
| -0.45 | 0.048 | 0.026 |
| -0.20 | 0.0516 | 0.0343 |
| +0.05 | 0.0544 | 0.0449 |
| +0.30 | 0.0569 | 0.0552 |
| +0.55 | 0.0596 | 0.0629 |
| +0.80 | 0.0624 | 0.0681 |
| +1.05 | 0.0645 | 0.0718 |
| +1.30 | 0.0656 | 0.0747 |
| +1.55 | 0.0663 | 0.0756 |
| +1.80 | 0.0669 | 0.0719 |
| +2.05 | 0.0667 | 0.064 |
| +2.30 | 0.0653 | 0.0568 |
| +2.55 | 0.0634 | 0.0541 |
| +2.80 | 0.0617 | 0.0558 |
| +3.05 | 0.0606 | 0.0606 |
| +3.30 | 0.0605 | 0.0681 |
| +3.55 | 0.0615 | 0.0769 |
| +3.80 | 0.0621 | 0.0827 |
| +4.05 | 0.0611 | 0.0829 |
| +4.30 | 0.0587 | 0.0806 |
| +4.55 | 0.0563 | 0.0794 |
| +4.80 | 0.0542 | 0.0773 |
| +5.05 | 0.0529 | 0.0729 |
| +5.30 | 0.0524 | 0.0696 |
| +5.55 | 0.0523 | 0.0689 |
| +5.80 | 0.0525 | 0.0674 |
| +6.05 | 0.0528 | 0.0639 |
| +6.30 | 0.0534 | 0.0611 |
| +6.55 | 0.0543 | 0.0599 |
| +6.80 | 0.0551 | 0.0581 |
| +7.05 | 0.0558 | 0.0542 |
| +7.30 | 0.0561 | 0.0485 |
| +7.55 | 0.0558 | 0.0418 |
| +7.80 | 0.0551 | 0.0362 |
| +8.05 | 0.0543 | 0.0338 |
| +8.30 | 0.0535 | 0.0348 |
| +8.55 | 0.0529 | 0.0376 |
| +8.80 | 0.0524 | 0.0405 |
| +9.05 | 0.0517 | 0.0418 |
| +9.30 | 0.0508 | 0.0419 |
| +9.55 | 0.0499 | 0.0422 |
| +9.80 | 0.0493 | 0.0436 |
| +10.05 | 0.0492 | 0.0454 |
| +10.30 | 0.0492 | 0.0459 |
| +10.55 | 0.0488 | 0.0453 |
| +10.80 | 0.0479 | 0.0449 |
| +11.05 |  | 0.0452 |

### Sb

The curves' zero, the half height of Sb's, lies at 236.08 eV on the scale with the file's constant. The cross-sections are in Mb per atom.

| Energy (eV) | Sc5Sb2H21 (S11) | Sb |
| --- | --- | --- |
| -3.50 | 0.000143 | 0.000174 |
| -3.25 | 0.00017 | 0.000204 |
| -3.00 | 0.000201 | 0.000238 |
| -2.75 | 0.000238 | 0.000279 |
| -2.50 | 0.000286 | 0.000329 |
| -2.25 | 0.000345 | 0.000391 |
| -2.00 | 0.000424 | 0.00047 |
| -1.75 | 0.000534 | 0.000576 |
| -1.50 | 0.000703 | 0.000722 |
| -1.25 | 0.001 | 0.000941 |
| -1.00 | 0.0016 | 0.0013 |
| -0.75 | 0.00278 | 0.002 |
| -0.50 | 0.00485 | 0.0035 |
| -0.25 | 0.00769 | 0.00657 |
| +0.00 | 0.0104 | 0.0116 |
| +0.25 | 0.0119 | 0.0173 |
| +0.50 | 0.0128 | 0.0212 |
| +0.75 | 0.014 | 0.0219 |
| +1.00 | 0.015 | 0.0207 |
| +1.25 | 0.0152 | 0.0197 |
| +1.50 | 0.015 | 0.0195 |
| +1.75 | 0.0152 | 0.0194 |
| +2.00 | 0.0157 | 0.0189 |
| +2.25 | 0.0159 | 0.0177 |
| +2.50 | 0.0155 | 0.0161 |
| +2.75 | 0.0147 | 0.0146 |
| +3.00 | 0.014 | 0.0136 |
| +3.25 | 0.0135 | 0.0129 |
| +3.50 | 0.0128 | 0.0124 |
| +3.75 | 0.0119 | 0.0121 |
| +4.00 | 0.0106 | 0.012 |
| +4.25 | 0.00922 | 0.0121 |
| +4.50 | 0.00772 | 0.012 |
| +4.75 | 0.00631 | 0.0117 |
| +5.00 | 0.00525 | 0.0112 |
| +5.25 | 0.00466 | 0.0105 |
| +5.50 | 0.00444 | 0.00959 |
| +5.75 | 0.0045 | 0.00852 |
| +6.00 | 0.00479 | 0.00728 |
| +6.25 | 0.00526 | 0.00603 |
| +6.50 | 0.00578 | 0.00508 |
| +6.75 | 0.0063 | 0.00454 |
| +7.00 | 0.00683 | 0.00427 |
| +7.25 | 0.0073 | 0.0041 |
| +7.50 | 0.00752 | 0.00397 |
| +7.75 | 0.00751 | 0.00396 |
| +8.00 | 0.00744 | 0.00415 |
| +8.25 | 0.00745 | 0.00452 |
| +8.50 | 0.00754 | 0.005 |
| +8.75 | 0.00775 | 0.00556 |
| +9.00 | 0.0081 | 0.00621 |
| +9.25 | 0.00853 | 0.0069 |
| +9.50 | 0.00888 | 0.00739 |
| +9.75 | 0.00908 | 0.00747 |
| +10.00 | 0.00914 | 0.00741 |
| +10.25 | 0.00912 | 0.00765 |
| +10.50 | 0.00912 | 0.00805 |
| +10.75 | 0.00927 | 0.00813 |
| +11.00 | 0.00957 | 0.0078 |
| +11.25 | 0.00983 | 0.00745 |
| +11.50 | 0.00991 | 0.00729 |
| +11.75 | 0.00982 | 0.00722 |
| +12.00 | 0.00965 | 0.00706 |
| +12.25 | 0.00949 | 0.0068 |
| +12.50 | 0.00941 | 0.00662 |
| +12.75 | 0.00938 | 0.0068 |
| +13.00 | 0.00935 | 0.00732 |
| +13.25 | 0.00927 | 0.00785 |
| +13.50 | 0.00914 | 0.00817 |
| +13.75 | 0.00901 | 0.00829 |
| +14.00 | 0.00893 | 0.00832 |
| +14.25 | 0.0089 | 0.00834 |
| +14.50 | 0.00887 | 0.0083 |
| +14.75 | 0.00874 | 0.00823 |
| +15.00 | 0.00851 | 0.00822 |
| +15.25 | 0.00829 | 0.00827 |
| +15.50 | 0.00817 | 0.00827 |
| +15.75 | 0.00816 | 0.00816 |
| +16.00 | 0.00817 | 0.00801 |
| +16.25 | 0.00816 | 0.0079 |
| +16.50 | 0.00811 | 0.0078 |
| +16.75 | 0.008 | 0.00775 |
| +17.00 | 0.00778 | 0.00769 |
| +17.25 | 0.00749 | 0.00756 |
| +17.50 | 0.00719 | 0.00739 |
| +17.75 | 0.00694 | 0.00729 |
| +18.00 | 0.00675 | 0.00738 |
| +18.25 | 0.00658 | 0.00756 |
| +18.50 |  | 0.00762 |
| +18.75 |  | 0.00749 |

| Element | Phase | Reference | Up to five most prominent maxima, in eV (height in Mb) | Misfit to the reference (%) | Shift that aligns them (eV) |
| --- | --- | --- | --- | --- | --- |
| Sc | Sc5Sb2H21 (S11) | ScH3 | -3.2 (0.0262), +1.9 (0.0669), +7.3 (0.0561) | 18.7 | shapes differ |
| Sc | ScH3 | ScH3 | -2.7 (0.0275), +1.5 (0.0757), +3.9 (0.0834) | the reference |  |
| Sb | Sc5Sb2H21 (S11) | Sb | +2.2 (0.0159), +11.5 (0.00991) | 28.0 | shapes differ |
| Sb | Sb | Sb | +0.7 (0.022), +10.6 (0.00816), +14.2 (0.00834) | the reference |  |

The transitions of Sc were kept only up to 20 eV above the lowest empty level. In other compounds a longer range often showed a further peak of a transition metal beyond such a curve's end, at times the highest, and could change its zero, misfit and shift. So those hold here only for the range that is drawn.

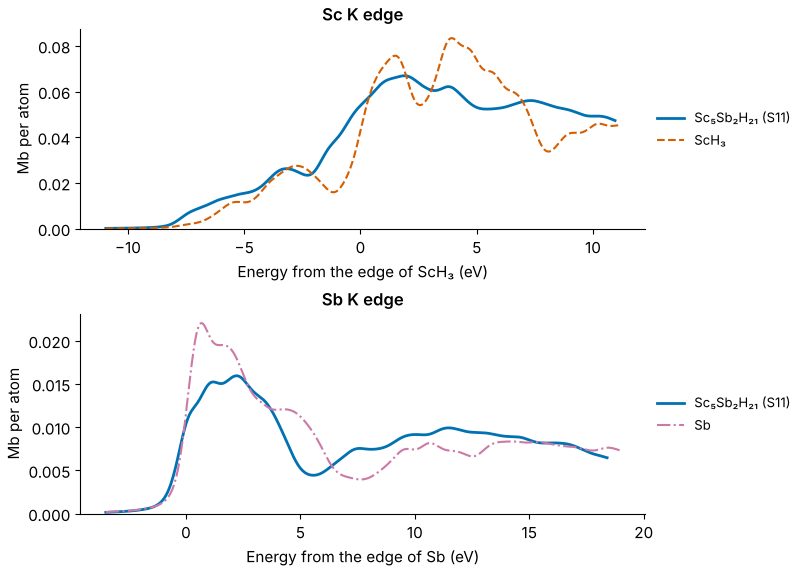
The K edges of a powder of Sc5Sb2H21 (S11) and of its competing phases, with a whole core hole, in r²SCAN. Lines are broadened by a Gaussian of 0.7 eV and a Lorentzian of 0.4 eV. The hole's lifetime isn't included, and would blur a heavy element's edge much more.

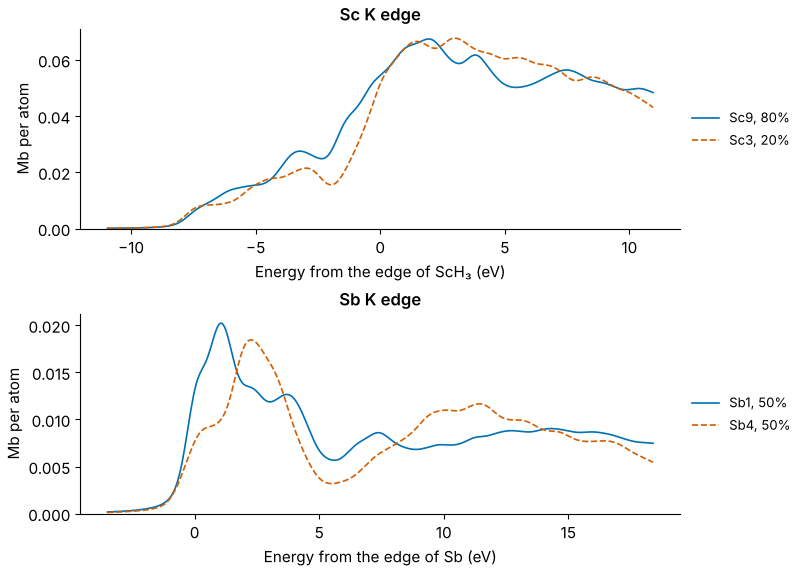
The K edges of single sites of Sc5Sb2H21 (S11), each with the share of the element's atoms that it stands for.

## Wall times

Each is the whole time from the start to the converged result. Like runs can differ several times over from one machine to another.

```
VASP, r²SCAN, ground state, a hole in Sc3's 1s and its K edge, Sc5Sb2H21 (S11), 112 atoms, 450 eV, 4×4×2 k-points, then 960 bands on 5×5×3: 42.6 min on 60 virtual CPU cores (Intel(R) Xeon(R) Processor)
VASP, r²SCAN, ground state, a hole in Sc9's 1s and its K edge, Sc5Sb2H21 (S11), 112 atoms, 450 eV, 4×4×2 k-points, then 960 bands on 5×5×3: 37.5 min on 60 virtual CPU cores (AMD EPYC)
VASP, r²SCAN, ground state, a hole in Sb1's 1s and its K edge, Sc5Sb2H21 (S11), 112 atoms, 450 eV, 4×4×2 k-points, then 960 bands on 5×5×3: 45.5 min on 60 virtual CPU cores (AMD EPYC)
VASP, r²SCAN, ground state, a hole in Sb4's 1s and its K edge, Sc5Sb2H21 (S11), 112 atoms, 450 eV, 4×4×2 k-points, then 960 bands on 5×5×3: 59.0 min on 60 virtual CPU cores (AMD EPYC)
VASP, r²SCAN, ground state, a hole in Sc1's 1s and its K edge, ScH3, 72 atoms, 450 eV, 3×3×3 k-points, then 432 bands on 3×3×3: 8.0 min on 16 virtual CPU cores (AMD EPYC)
VASP, r²SCAN, ground state, a hole in Sb1's 1s and its K edge, Sb, 28 atoms, 450 eV, 4×4×4 k-points, then 600 bands on 4×4×4: 18.2 min on 60 virtual CPU cores (AMD EPYC)
```
